# Ideal strength: CoRe6Au, polymorph F1 (part 2 of 2)

Calculated with VASP (r²SCAN+rVV10).

CoRe6Au is treated as an alloy, with no charges.

## Ideal strength of CoRe6Au, polymorph F1

The table follows the longest of each kind of bond that the unstrained crystal has, which are the contacts within 1.2 times an atom's nearest distance and under 1 Å longer than the sum of the covalent radii. Together, the steps are:

| strain (%) | stress (GPa) | energy (meV/atom) | volume (Å³/atom) | space group | cell's moment (μB) | largest atom's moment (μB) | longest Au–Re (Å) | longest Co–Re (Å) | longest Re–Re (Å) |
| --- | --- | --- | --- | --- | --- | --- | --- | --- | --- |
| 0.00 | -0.023 | 0.00 | 14.186 | Pmmn | 0.00 | 0.00 | 2.828 | 2.733 | 2.960 |
| 3.00 | 12.551 | 17.45 | 14.394 | Pmmn | 0.01 | 0.02 | 2.816 | 2.815 | 2.951 |
| 6.09 | 21.260 | 63.65 | 14.593 | Pmmn | 0.07 | 0.11 | 2.900 | 2.900 | 3.068 |
| 9.27 | 24.121 | 125.57 | 14.761 | Pmmn | 0.96 | 1.04 | 2.986 | 2.989 | 3.220 |
| 12.55 | 23.159 | 191.06 | 14.857 | Pmmn | 1.50 | 1.28 | 3.078 | 3.082 | 3.363 |

In the relaxed steps the other five stresses stay within 0.042 GPa of the unstrained cell's. The first step's rise in stress over its strain is 419.1 GPa, where the elastic tensor, calculated separately, gives 495.2 for a very small one. The work of a step is the mean of stress times volume at its two ends, times its logarithmic strain, summed over the components. Up to step 3 that comes to 123.5 meV per atom, against a rise in energy of 125.6.

The highest stress is 24.12 GPa, at step 3, so the peak lies at a strain between 6.1 and 12.6%. If the curve bends downwards, no step rises by more than the one before it, so the peak is at most 2 × 21.260 − 12.551 = 29.97 GPa. The strength is then 24.12 to 29.97 GPa. At step 4 the bond that has stretched most in proportion, which need not be the longest, is Re–Re, from 2.79 Å at rest to 3.36.

### The pull along [1 0 0]

In Cartesian axes the pull is along (1.00, 0.00, 0.00). Each step adds a strain of 3% to the last cell. At step 7 the stress fell when the relaxation started from the guess, so that run is set aside, and from that step on the listings are of runs without one.

Step 1:

```
point 1
DAV:  46    -0.771575775410E+03   -0.71394E-06   -0.64326E-06 47400   0.296E-02
   1 F= -.77157578E+03 E0= -.77157578E+03  d E =0.000000E+00  mag=    -0.0078
  in kB    -178.86164    -7.01261    -9.93219     0.00000     0.00000     0.00000
  largest force 66.9 meV/Å
point 2
DAV:  14    -0.771576835696E+03    0.53209E-07   -0.11812E-06 41830   0.145E-02
   1 F= -.77157684E+03 E0= -.77157684E+03  d E =0.000000E+00  mag=    -0.0049
  in kB    -179.56748   -11.54381   -11.14591     0.00000     0.00000     0.00000
  largest force 5.8 meV/Å
```

The last point's cell, positions and forces are:

```
  volume of cell :      230.52
      direct lattice vectors                 reciprocal lattice vectors
     4.500852100  0.000000000  0.000000000     0.222180151  0.000000000  0.000000000
     0.000000000  5.431070784  0.000000000     0.000000000  0.184125753  0.000000000
     0.000000000  0.000000000  9.430542702     0.000000000  0.000000000  0.106038436

 POSITION                                       TOTAL-FORCE (eV/Angst)
 -----------------------------------------------------------------------------------
      0.00000      0.00000      0.77946         0.000000      0.000000      0.003680
      2.25043      2.71554      8.65108        -0.000000      0.000000     -0.003680
      0.00000      0.00000      5.60741        -0.000000      0.000000     -0.003406
      2.25043      4.09847      6.39055         0.000000      0.005522      0.001660
      2.25043      1.33260      6.39055        -0.000000     -0.005522      0.001660
      0.00000      1.38293      3.03999         0.000000      0.005522     -0.001660
      0.00000      4.04814      3.03999        -0.000000     -0.005522     -0.001660
      2.25043      2.71554      3.82313         0.000000      0.000000      0.003406
      0.00000      2.71554      0.77737         0.000000      0.000000     -0.002660
      2.25043      1.38873      1.51464        -0.000000      0.003918     -0.000382
      2.25043      4.04234      1.51464         0.000000     -0.003918     -0.000382
      0.00000      4.10426      7.91591        -0.000000      0.003918      0.000382
      0.00000      1.32681      7.91591         0.000000     -0.003918      0.000382
      2.25043      0.00000      8.65317        -0.000000      0.000000      0.002660
      0.00000      2.71554      5.48381         0.000000      0.000000      0.002419
      2.25043      0.00000      3.94674         0.000000      0.000000     -0.002419
 -----------------------------------------------------------------------------------
    total drift:                                0.000000      0.000000      0.000000
```

Step 2:

```
point 1
DAV:  39    -0.770540438414E+03   -0.44392E-06   -0.53036E-06 39303   0.127E-02
   1 F= -.77054044E+03 E0= -.77054044E+03  d E =0.000000E+00  mag=    -0.1546
  in kB    -319.92778    -5.76951    -8.27225     0.00000     0.00000     0.00000
  largest force 63.8 meV/Å
point 2
DAV:  11    -0.770541609728E+03    0.98829E-07   -0.63958E-06 47754   0.196E-02
   1 F= -.77054161E+03 E0= -.77054161E+03  d E =0.000000E+00  mag=    -0.1570
  in kB    -320.63987   -11.08940   -10.58049     0.00000     0.00000     0.00000
  largest force 4.9 meV/Å
```

The last point's cell, positions and forces are:

```
  volume of cell :      234.64
      direct lattice vectors                 reciprocal lattice vectors
     4.635877700  0.000000000  0.000000000     0.215708883  0.000000000  0.000000000
     0.000000000  5.402954600  0.000000000     0.000000000  0.185083917  0.000000000
     0.000000000  0.000000000  9.367698448     0.000000000  0.000000000  0.106749807

 POSITION                                       TOTAL-FORCE (eV/Angst)
 -----------------------------------------------------------------------------------
      0.00000      0.00000      0.77525        -0.000000      0.000000      0.002059
      2.31794      2.70148      8.59245         0.000000      0.000000     -0.002059
      0.00000      0.00000      5.55763         0.000000      0.000000     -0.003611
      2.31794      4.07358      6.34311        -0.000000      0.002595      0.001297
      2.31794      1.32937      6.34311        -0.000000     -0.002595      0.001297
      0.00000      1.37210      3.02459         0.000000      0.002595     -0.001297
      0.00000      4.03085      3.02459         0.000000     -0.002595     -0.001297
      2.31794      2.70148      3.81007         0.000000      0.000000      0.003611
      0.00000      2.70148      0.77389         0.000000      0.000000     -0.004859
      2.31794      1.38247      1.50587        -0.000000      0.000809     -0.003303
      2.31794      4.02048      1.50587         0.000000     -0.000809     -0.003303
      0.00000      4.08395      7.86182        -0.000000      0.000809      0.003303
      0.00000      1.31900      7.86182        -0.000000     -0.000809      0.003303
      2.31794      0.00000      8.59381        -0.000000      0.000000      0.004859
      0.00000      2.70148      5.44990        -0.000000      0.000000      0.000453
      2.31794      0.00000      3.91780         0.000000      0.000000     -0.000453
 -----------------------------------------------------------------------------------
    total drift:                                0.000000     -0.000000      0.000000
```

Step 3:

```
point 1
DAV:   5    -0.768993339733E+03    0.61083E-06   -0.21482E-06 36468   0.181E-02
   1 F= -.76899334E+03 E0= -.76899334E+03  d E =0.000000E+00  mag=     1.7461
  in kB    -409.01524    11.60019    -5.91844     0.00000     0.00000     0.00000
  largest force 238.8 meV/Å
point 2
DAV:   5    -0.768993342251E+03   -0.15700E-06   -0.16469E-06 36045   0.119E-02
   1 F= -.76899334E+03 E0= -.76899334E+03  d E =0.000000E+00  mag=     1.7458
  in kB    -408.59300    12.00310    -5.49948     0.00000     0.00000     0.00000
  largest force 237.1 meV/Å
point 3
DAV:  20    -0.769008002772E+03    0.81753E-07   -0.34371E-06 46404   0.157E-02
   1 F= -.76900800E+03 E0= -.76900800E+03  d E =0.000000E+00  mag=     1.8398
  in kB    -408.91979   -10.42983   -10.34299     0.00000     0.00000     0.00000
  largest force 42.1 meV/Å
point 4
DAV:  12    -0.769008325112E+03   -0.26203E-06   -0.20233E-06 43848   0.156E-02
   1 F= -.76900833E+03 E0= -.76900833E+03  d E =0.000000E+00  mag=     1.8527
  in kB    -408.90197   -11.38788   -11.35435     0.00000     0.00000     0.00000
  largest force 5.9 meV/Å
```

The last point's cell, positions and forces are:

```
  volume of cell :      239.49
      direct lattice vectors                 reciprocal lattice vectors
     4.774954000  0.000000000  0.000000000     0.209426101  0.000000000  0.000000000
     0.000000000  5.396301491  0.000000000     0.000000000  0.185312107  0.000000000
     0.000000000  0.000000000  9.294417196     0.000000000  0.000000000  0.107591469

 POSITION                                       TOTAL-FORCE (eV/Angst)
 -----------------------------------------------------------------------------------
      0.00000      0.00000      0.78344         0.000000      0.000000      0.005919
      2.38748      2.69815      8.51098         0.000000     -0.000000     -0.005919
      0.00000      0.00000      5.50010         0.000000     -0.000000      0.001864
      2.38748      4.06450      6.28127        -0.000000      0.002223     -0.002064
      2.38748      1.33180      6.28127        -0.000000     -0.002223     -0.002064
      0.00000      1.36635      3.01315         0.000000      0.002223      0.002064
      0.00000      4.02995      3.01315        -0.000000     -0.002223      0.002064
      2.38748      2.69815      3.79432        -0.000000      0.000000     -0.001864
      0.00000      2.69815      0.77138         0.000000      0.000000      0.005069
      2.38748      1.38050      1.48274         0.000000      0.000693      0.005848
      2.38748      4.01580      1.48274        -0.000000     -0.000693      0.005848
      0.00000      4.07865      7.81168         0.000000      0.000693     -0.005848
      0.00000      1.31765      7.81168        -0.000000     -0.000693     -0.005848
      2.38748      0.00000      8.52304        -0.000000     -0.000000     -0.005069
      0.00000      2.69815      5.41934        -0.000000      0.000000     -0.001968
      2.38748      0.00000      3.87508         0.000000     -0.000000      0.001968
 -----------------------------------------------------------------------------------
    total drift:                                0.000000     -0.000000      0.000000
```

Step 4:

```
point 1
DAV:  41    -0.767047112872E+03   -0.70126E-06   -0.73396E-06 46020   0.179E-02
   1 F= -.76704711E+03 E0= -.76704711E+03  d E =0.000000E+00  mag=    -2.3251
  in kB    -484.33741     2.57293    -2.03793     0.00000     0.00000     0.00000
  largest force 175.6 meV/Å
point 2
DAV:  17    -0.767054965348E+03   -0.87239E-07   -0.17477E-06 40770   0.180E-02
   1 F= -.76705497E+03 E0= -.76705497E+03  d E =0.000000E+00  mag=    -2.3773
  in kB    -483.61000   -10.89201   -11.25816     0.00000     0.00000     0.00000
  largest force 17.9 meV/Å
point 3
DAV:  10    -0.767055008737E+03   -0.24024E-06   -0.11689E-06 40520   0.175E-02
   1 F= -.76705501E+03 E0= -.76705501E+03  d E =0.000000E+00  mag=    -2.3832
  in kB    -483.80367   -11.03336   -11.10358     0.00000     0.00000     0.00000
  largest force 5.9 meV/Å
```

The last point's cell, positions and forces are:

```
  volume of cell :      244.44
      direct lattice vectors                 reciprocal lattice vectors
     4.918202600  0.000000000  0.000000000     0.203326313  0.000000000  0.000000000
     0.000000000  5.379046683  0.000000000     0.000000000  0.185906548  0.000000000
     0.000000000  0.000000000  9.239605939     0.000000000  0.000000000  0.108229724

 POSITION                                       TOTAL-FORCE (eV/Angst)
 -----------------------------------------------------------------------------------
      0.00000      0.00000      0.78646         0.000000      0.000000      0.002573
      2.45910      2.68952      8.45314        -0.000000      0.000000     -0.002573
      0.00000      0.00000      5.45618         0.000000     -0.000000      0.005611
      2.45910      4.04335      6.23713         0.000000      0.004390      0.003997
      2.45910      1.33570      6.23713         0.000000     -0.004390      0.003997
      0.00000      1.35383      3.00247        -0.000000      0.004390     -0.003997
      0.00000      4.02522      3.00247        -0.000000     -0.004390     -0.003997
      2.45910      2.68952      3.78342        -0.000000      0.000000     -0.005611
      0.00000      2.68952      0.76926         0.000000      0.000000      0.002394
      2.45910      1.37413      1.46756         0.000000      0.004599      0.003535
      2.45910      4.00492      1.46756         0.000000     -0.004599      0.003535
      0.00000      4.06365      7.77205        -0.000000      0.004599     -0.003535
      0.00000      1.31540      7.77205        -0.000000     -0.004599     -0.003535
      2.45910      0.00000      8.47034        -0.000000      0.000000     -0.002394
      0.00000      2.68952      5.39164        -0.000000     -0.000000     -0.000473
      2.45910      0.00000      3.84796         0.000000      0.000000      0.000473
 -----------------------------------------------------------------------------------
    total drift:                                0.000000     -0.000000     -0.000000
```

Step 5:

```
point 1
DAV:  43    -0.764779608116E+03   -0.73183E-06   -0.58834E-06 45090   0.150E-02
   1 F= -.76477961E+03 E0= -.76477961E+03  d E =0.000000E+00  mag=    -2.8554
  in kB    -527.14926     3.88837     0.35785     0.00000     0.00000     0.00000
  largest force 218.9 meV/Å
point 2
DAV:  17    -0.764791544232E+03   -0.61387E-06   -0.41861E-06 42640   0.228E-02
   1 F= -.76479154E+03 E0= -.76479154E+03  d E =0.000000E+00  mag=    -2.9522
  in kB    -525.73991    -9.84403   -11.06188     0.00000     0.00000     0.00000
  largest force 14.7 meV/Å
point 3
DAV:   9    -0.764791592460E+03   -0.47684E-06   -0.31250E-06 46680   0.205E-02
   1 F= -.76479159E+03 E0= -.76479159E+03  d E =0.000000E+00  mag=    -2.9566
  in kB    -525.88241   -11.00888   -10.57394     0.00000     0.00000     0.00000
  largest force 4.9 meV/Å
```

The last point's cell, positions and forces are:

```
  volume of cell :      249.62
      direct lattice vectors                 reciprocal lattice vectors
     5.065748700  0.000000000  0.000000000     0.197404186  0.000000000  0.000000000
     0.000000000  5.363366796  0.000000000     0.000000000  0.186450049  0.000000000
     0.000000000  0.000000000  9.187551673     0.000000000  0.000000000  0.108842925

 POSITION                                       TOTAL-FORCE (eV/Angst)
 -----------------------------------------------------------------------------------
      0.00000      0.00000      0.78743         0.000000      0.000000      0.002669
      2.53287      2.68168      8.40012        -0.000000     -0.000000     -0.002669
      0.00000      0.00000      5.41807        -0.000000      0.000000      0.004893
      2.53287      4.02066      6.19641        -0.000000      0.000753      0.003599
      2.53287      1.34271      6.19641        -0.000000     -0.000753      0.003599
      0.00000      1.33897      2.99114         0.000000      0.000753     -0.003599
      0.00000      4.02439      2.99114         0.000000     -0.000753     -0.003599
      2.53287      2.68168      3.76948         0.000000     -0.000000     -0.004893
      0.00000      2.68168      0.76297         0.000000      0.000000      0.002541
      2.53287      1.36372      1.45419         0.000000      0.001228      0.003774
      2.53287      3.99965      1.45419         0.000000     -0.001228      0.003774
      0.00000      4.04540      7.73336        -0.000000      0.001228     -0.003774
      0.00000      1.31796      7.73336        -0.000000     -0.001228     -0.003774
      2.53287      0.00000      8.42458        -0.000000     -0.000000     -0.002541
      0.00000      2.68168      5.36212         0.000000     -0.000000      0.002293
      2.53287      0.00000      3.82543         0.000000      0.000000     -0.002293
 -----------------------------------------------------------------------------------
    total drift:                                0.000000      0.000000      0.000000
```

Step 6:

```
point 1
DAV:  44    -0.762340544567E+03   -0.66195E-06   -0.67368E-06 41790   0.172E-02
   1 F= -.76234054E+03 E0= -.76234054E+03  d E =0.000000E+00  mag=    -3.5112
  in kB    -541.73505    -0.57995    -1.36576     0.00000     0.00000     0.00000
  largest force 170.0 meV/Å
point 2
DAV:  20    -0.762348959798E+03   -0.29835E-06   -0.26021E-06 41200   0.159E-02
   1 F= -.76234896E+03 E0= -.76234896E+03  d E =0.000000E+00  mag=    -3.5853
  in kB    -541.94832   -10.03670   -10.32345     0.00000     0.00000     0.00000
  largest force 19.8 meV/Å
point 3
DAV:   9    -0.762349034750E+03    0.28648E-06   -0.45713E-06 47660   0.203E-02
   1 F= -.76234903E+03 E0= -.76234903E+03  d E =0.000000E+00  mag=    -3.5803
  in kB    -542.04932   -10.62739   -10.33793     0.00000     0.00000     0.00000
  largest force 6.2 meV/Å
```

The last point's cell, positions and forces are:

```
  volume of cell :      254.88
      direct lattice vectors                 reciprocal lattice vectors
     5.217721200  0.000000000  0.000000000     0.191654548  0.000000000  0.000000000
     0.000000000  5.342863157  0.000000000     0.000000000  0.187165565  0.000000000
     0.000000000  0.000000000  9.142758586     0.000000000  0.000000000  0.109376179

 POSITION                                       TOTAL-FORCE (eV/Angst)
 -----------------------------------------------------------------------------------
      0.00000      0.00000      0.77172        -0.000000     -0.000000     -0.001932
      2.60886      2.67143      8.37104         0.000000     -0.000000      0.001932
      0.00000      0.00000      5.38829         0.000000     -0.000000      0.006230
      2.60886      3.99229      6.16818         0.000000      0.002333      0.001420
      2.60886      1.35058      6.16818         0.000000     -0.002333      0.001420
      0.00000      1.32086      2.97458        -0.000000      0.002333     -0.001420
      0.00000      4.02201      2.97458        -0.000000     -0.002333     -0.001420
      2.60886      2.67143      3.75447        -0.000000     -0.000000     -0.006230
      0.00000      2.67143      0.75827        -0.000000     -0.000000      0.000177
      2.60886      1.35072      1.44885         0.000000     -0.002467      0.002676
      2.60886      3.99214      1.44885         0.000000      0.002467      0.002676
      0.00000      4.02216      7.69391        -0.000000     -0.002467     -0.002676
      0.00000      1.32071      7.69391        -0.000000      0.002467     -0.002676
      2.60886      0.00000      8.38449         0.000000     -0.000000     -0.000177
      0.00000      2.67143      5.32764        -0.000000     -0.000000      0.000562
      2.60886      0.00000      3.81512         0.000000     -0.000000     -0.000562
 -----------------------------------------------------------------------------------
    total drift:                                0.000000      0.000000      0.000000
```

Step 7:

```
point 1
DAV:  49    -0.759807533421E+03   -0.35752E-06   -0.36639E-06 40980   0.133E-02
   1 F= -.75980753E+03 E0= -.75980753E+03  d E =0.000000E+00  mag=    -4.2270
  in kB    -538.82370   -51.27864   -48.58884     0.00000     0.00000     0.00000
  largest force 131.9 meV/Å
point 2
DAV:  26    -0.759857024002E+03    0.36510E-06   -0.45266E-06 48690   0.200E-02
   1 F= -.75985702E+03 E0= -.75985702E+03  d E =0.000000E+00  mag=    -4.2937
  in kB    -525.14368   -14.34202   -11.51896     0.00000     0.00000     0.00000
  largest force 102.9 meV/Å
point 3
DAV:  17    -0.759859976710E+03   -0.37241E-06   -0.70162E-06 48540   0.212E-02
   1 F= -.75985998E+03 E0= -.75985998E+03  d E =0.000000E+00  mag=    -4.3343
  in kB    -523.06867    -6.72086    -5.63082     0.00000     0.00000     0.00000
  largest force 32.7 meV/Å
point 4
DAV:  13    -0.759860779004E+03   -0.46060E-06   -0.59465E-06 45850   0.202E-02
   1 F= -.75986078E+03 E0= -.75986078E+03  d E =0.000000E+00  mag=    -4.3292
  in kB    -522.74166    -9.79290    -8.74669     0.00000     0.00000     0.00000
  largest force 5.7 meV/Å
point 5
DAV:  10    -0.759860733032E+03    0.13031E-07   -0.84889E-07 37770   0.222E-02
   1 F= -.75986073E+03 E0= -.75986073E+03  d E =0.000000E+00  mag=    -4.3267
  in kB    -523.13039   -10.53039   -10.68874     0.00000     0.00000     0.00000
  largest force 3.8 meV/Å
point 6
DAV:   6    -0.759860754027E+03   -0.29006E-06   -0.32272E-06 44600   0.220E-02
   1 F= -.75986075E+03 E0= -.75986075E+03  d E =0.000000E+00  mag=    -4.3276
  in kB    -523.36901   -10.86209   -10.74794     0.00000     0.00000     0.00000
  largest force 4.1 meV/Å
point 7
DAV:  10    -0.759860683204E+03    0.20071E-06   -0.36732E-06 44930   0.313E-02
   1 F= -.75986068E+03 E0= -.75986068E+03  d E =0.000000E+00  mag=    -4.3326
  in kB    -522.63307    -8.53350    -7.30741     0.00000     0.00000     0.00000
  largest force 9.0 meV/Å
point 8
DAV:  11    -0.759860775290E+03    0.14021E-06   -0.11725E-06 38420   0.143E-02
   1 F= -.75986078E+03 E0= -.75986078E+03  d E =0.000000E+00  mag=    -4.3281
  in kB    -522.72981    -9.60130    -9.02244     0.00000     0.00000     0.00000
  largest force 2.2 meV/Å
point 9
DAV:   6    -0.759860760896E+03    0.52237E-06   -0.11540E-06 36870   0.190E-02
   1 F= -.75986076E+03 E0= -.75986076E+03  d E =0.000000E+00  mag=    -4.3275
  in kB    -522.33547    -9.22912    -8.53670     0.00000     0.00000     0.00000
  largest force 2.7 meV/Å
point 10
DAV:   6    -0.759860766341E+03    0.14553E-06   -0.80498E-07 33660   0.212E-02
   1 F= -.75986077E+03 E0= -.75986077E+03  d E =0.000000E+00  mag=    -4.3272
  in kB    -522.72931    -9.83000    -9.21921     0.00000     0.00000     0.00000
  largest force 2.3 meV/Å
```

The last point's cell, positions and forces are:

```
  volume of cell :      259.86
      direct lattice vectors                 reciprocal lattice vectors
     5.374252800  0.000000000  0.000000000     0.186072378  0.000000000  0.000000000
     0.000000000  5.303532302  0.000000000     0.000000000  0.188553580  0.000000000
     0.000000000  0.000000000  9.117199705     0.000000000  0.000000000  0.109682801

 POSITION                                       TOTAL-FORCE (eV/Angst)
 -----------------------------------------------------------------------------------
      0.00000      0.00000      0.69845        -0.000000     -0.000000     -0.002341
      2.68713      2.65177      8.41875         0.000000      0.000000      0.002341
      0.00000      0.00000      5.39531         0.000000      0.000000     -0.001307
      2.68713      3.93400      6.17718        -0.000000      0.000024     -0.000664
      2.68713      1.36953      6.17718        -0.000000     -0.000024     -0.000664
      0.00000      1.28223      2.94002         0.000000      0.000024      0.000664
      0.00000      4.02130      2.94002        -0.000000     -0.000024      0.000664
      2.68713      2.65177      3.72189        -0.000000     -0.000000      0.001307
      0.00000      2.65177      0.76852         0.000000     -0.000000      0.000537
      2.68713      1.32304      1.47297         0.000000      0.000989     -0.000936
      2.68713      3.98049      1.47297         0.000000     -0.000989     -0.000936
      0.00000      3.97481      7.64423        -0.000000      0.000989      0.000936
      0.00000      1.32872      7.64423        -0.000000     -0.000989      0.000936
      2.68713      0.00000      8.34868         0.000000      0.000000     -0.000537
      0.00000      2.65177      5.26479         0.000000      0.000000      0.001617
      2.68713      0.00000      3.85241         0.000000      0.000000     -0.001617
 -----------------------------------------------------------------------------------
    total drift:                                0.000000      0.000000      0.000000
```

The table follows the longest of each kind of bond that the unstrained crystal has, which are the contacts within 1.2 times an atom's nearest distance and under 1 Å longer than the sum of the covalent radii. Together, the steps are:

| strain (%) | stress (GPa) | energy (meV/atom) | volume (Å³/atom) | space group | cell's moment (μB) | largest atom's moment (μB) | longest Au–Re (Å) | longest Co–Re (Å) | longest Re–Re (Å) |
| --- | --- | --- | --- | --- | --- | --- | --- | --- | --- |
| 0.00 | -0.036 | 0.00 | 14.186 | Pmmn | 0.00 | 0.00 | 2.828 | 2.733 | 2.960 |
| 3.00 | 16.781 | 22.77 | 14.408 | Pmmn | 0.01 | 0.01 | 2.801 | 2.745 | 2.916 |
| 6.09 | 30.909 | 87.47 | 14.665 | Pmmn | 0.16 | 0.16 | 2.839 | 2.796 | 2.881 |
| 9.27 | 39.758 | 183.30 | 14.968 | Pmmn | 1.85 | 1.22 | 2.888 | 2.849 | 2.843 |
| 12.55 | 47.271 | 305.39 | 15.277 | Pmmn | 2.38 | 1.40 | 2.938 | 2.910 | 2.905 |
| 15.93 | 51.502 | 446.85 | 15.601 | Pmmn | 2.96 | 1.58 | 2.992 | 2.970 | 2.971 |
| 19.41 | 53.141 | 599.51 | 15.930 | Pmmn | 3.58 | 1.73 | 3.046 | 3.024 | 3.039 |
| 22.99 | 51.230 | 755.03 | 16.241 | Pmmn | 4.33 | 1.86 | 3.114 | 3.094 | 3.116 |

In the relaxed steps the other five stresses stay within 0.074 GPa of the unstrained cell's. The first step's rise in stress over its strain is 560.6 GPa, where the elastic tensor, calculated separately, gives 606.7 for a very small one. The work of a step is the mean of stress times volume at its two ends, times its logarithmic strain, summed over the components. Up to step 6 that comes to 597.7 meV per atom, against a rise in energy of 599.5.

The highest stress is 53.14 GPa, at step 6, so the peak lies at a strain between 15.9 and 23.0%. If the curve bends downwards, no step rises by more than the one before it, so the peak is at most 2 × 51.502 − 47.271 = 55.73 GPa. The strength is then 53.14 to 55.73 GPa. At step 7 the bond that has stretched most in proportion, which need not be the longest, is Re–Re, from 2.68 Å at rest to 3.12.

### The shear on (0 0 −1) along [1 0 0]

In Cartesian axes the plane's normal is (0.00, 0.00, -1.00), and the side that it faces slides along (1.00, 0.00, 0.00). Each step adds a strain of 4% to the last cell. At step 3 the stress fell when the relaxation started from the guess, so that run is set aside, and from that step on the listings are of runs without one.

Step 1:

```
point 1
DAV:  35    -0.771734782903E+03   -0.17286E-06   -0.57455E-06 75645   0.408E-02
   1 F= -.77173478E+03 E0= -.77173478E+03  d E =0.000000E+00  mag=    -0.0004
  in kB     -10.19089   -11.12128   -11.69697     0.00000     0.00000    72.55920
  largest force 34.7 meV/Å
point 2
DAV:   7    -0.771735138441E+03   -0.68321E-08   -0.55194E-06102165   0.181E-02
   1 F= -.77173514E+03 E0= -.77173514E+03  d E =0.000000E+00  mag=    -0.0004
  in kB     -10.53010   -10.95093   -11.44245     0.00000     0.00000    72.33042
  largest force 11.1 meV/Å
point 3
DAV:   7    -0.771735005895E+03    0.13350E-06   -0.20790E-06 70035   0.775E-03
   1 F= -.77173501E+03 E0= -.77173501E+03  d E =0.000000E+00  mag=    -0.0002
  in kB     -11.20516   -11.00853   -11.34350     0.00000     0.00000    72.30447
  largest force 9.3 meV/Å
point 4
DAV:   6    -0.771735025155E+03    0.69766E-06   -0.17041E-06 69630   0.101E-02
   1 F= -.77173503E+03 E0= -.77173503E+03  d E =0.000000E+00  mag=    -0.0003
  in kB     -13.06853   -12.40258   -11.41391     0.00000     0.00000    72.26078
  largest force 12.1 meV/Å
point 5
DAV:  11    -0.771729274378E+03   -0.41067E-06   -0.27672E-06 72765   0.217E-02
   1 F= -.77172927E+03 E0= -.77172927E+03  d E =0.000000E+00  mag=    -0.0002
  in kB     -17.63470   -24.33661   -13.38023     0.00000     0.00000    72.11154
  largest force 114.7 meV/Å
point 6
DAV:  13    -0.771735035113E+03   -0.36920E-06   -0.69211E-07 58245   0.112E-02
   1 F= -.77173504E+03 E0= -.77173504E+03  d E =0.000000E+00  mag=    -0.0000
  in kB     -13.45772   -13.51173   -11.40765     0.00000     0.00000    72.28048
  largest force 8.8 meV/Å
point 7
DAV:   6    -0.771735090883E+03   -0.74133E-06   -0.96961E-07 54240   0.158E-02
   1 F= -.77173509E+03 E0= -.77173509E+03  d E =0.000000E+00  mag=    -0.0001
  in kB     -13.71261   -13.94845   -11.50787     0.00000     0.00000    72.33502
  largest force 11.4 meV/Å
point 8
DAV:  12    -0.771734811468E+03   -0.20686E-07   -0.36242E-07 51945   0.895E-03
   1 F= -.77173481E+03 E0= -.77173481E+03  d E =0.000000E+00  mag=    -0.0000
  in kB     -10.79988    -8.93734   -12.76182     0.00000     0.00000    72.70326
  largest force 32.7 meV/Å
point 9
DAV:   9    -0.771735132158E+03    0.16742E-07   -0.10658E-06 60555   0.756E-03
   1 F= -.77173513E+03 E0= -.77173513E+03  d E =0.000000E+00  mag=    -0.0000
  in kB     -11.07153   -10.94689   -10.78411     0.00000     0.00000    72.36172
  largest force 7.3 meV/Å
```

The last point's cell, positions and forces are:

```
  volume of cell :      227.21
      direct lattice vectors                 reciprocal lattice vectors
     4.373987163 -0.000000000  0.000000000     0.228624356  0.000000000  0.009154992
    -0.000000000  5.466426483  0.000000000     0.000000000  0.182934867  0.000000000
    -0.380528232  0.000000000  9.502796175    -0.000000000 -0.000000000  0.105232184

 POSITION                                       TOTAL-FORCE (eV/Angst)
 -----------------------------------------------------------------------------------
      4.33635      0.00000      0.79038         0.001616     -0.000000      0.000530
      1.84410      2.73321      8.71242        -0.001616      0.000000     -0.000530
     -0.22623      0.00000      5.66817        -0.001137      0.000000     -0.000087
      1.93807      4.13006      6.44647         0.001164     -0.000598      0.001891
      1.93807      1.33637      6.44647         0.001164      0.000598      0.001891
      4.24238      1.39685      3.05633        -0.001164     -0.000598     -0.001891
      4.24238      4.06958      3.05633        -0.001164      0.000598     -0.001891
      2.03269      2.73321      3.83463         0.001137      0.000000      0.000087
      4.30900      2.73321      0.78302        -0.007298     -0.000000     -0.000737
      2.10299      1.39822      1.52008        -0.000102     -0.001967     -0.001441
      2.10299      4.06820      1.52008        -0.000102      0.001967     -0.001441
     -0.29653      4.13144      7.98271         0.000102     -0.001967      0.001441
     -0.29653      1.33499      7.98271         0.000102      0.001967      0.001441
      1.87146      0.00000      8.71978         0.007298     -0.000000      0.000737
     -0.21714      2.73321      5.52576        -0.001565      0.000000      0.001980
      2.02361      0.00000      3.97704         0.001565      0.000000     -0.001980
 -----------------------------------------------------------------------------------
    total drift:                               -0.000000     -0.000000     -0.000000
```

Step 2:

```
point 1
DAV:  40    -0.771137739865E+03    0.15643E-07   -0.20547E-06 58230   0.280E-02
   1 F= -.77113774E+03 E0= -.77113774E+03  d E =0.000000E+00  mag=     0.0003
  in kB      -9.25231   -11.42056   -10.70698     0.00000     0.00000   135.77249
  largest force 87.9 meV/Å
point 2
DAV:  11    -0.771139124429E+03    0.22165E-06   -0.41299E-07 55545   0.127E-02
   1 F= -.77113912E+03 E0= -.77113912E+03  d E =0.000000E+00  mag=     0.0001
  in kB     -11.70994   -11.73829   -11.33300     0.00000     0.00000   134.43701
  largest force 18.8 meV/Å
point 3
DAV:  10    -0.771139288913E+03   -0.18406E-06   -0.42907E-07 52410   0.133E-02
   1 F= -.77113929E+03 E0= -.77113929E+03  d E =0.000000E+00  mag=     0.0000
  in kB     -11.82613   -11.82992   -11.61947     0.00000     0.00000   134.11820
  largest force 7.6 meV/Å
```

The last point's cell, positions and forces are:

```
  volume of cell :      227.86
      direct lattice vectors                 reciprocal lattice vectors
     4.386288732  0.000000000 -0.000000000     0.227983168 -0.000000000  0.018315751
     0.000000000  5.471347546  0.000000000     0.000000000  0.182770331  0.000000000
    -0.762779259 -0.000000000  9.494605761     0.000000000 -0.000000000  0.105322962

 POSITION                                       TOTAL-FORCE (eV/Angst)
 -----------------------------------------------------------------------------------
      4.29864      0.00000      0.81090         0.002330     -0.000000     -0.000225
      1.51802      2.73567      8.68371        -0.002330      0.000000      0.000225
      3.92811      0.00000      5.67545        -0.000913     -0.000000     -0.003407
      1.69977      4.13673      6.43486         0.003715      0.000340     -0.002754
      1.69977      1.33462      6.43486         0.003715     -0.000340     -0.002754
      4.11688      1.40106      3.05974        -0.003715      0.000340      0.002754
      4.11688      4.07029      3.05974        -0.003715     -0.000340      0.002754
      1.88854      2.73567      3.81916         0.000913      0.000000      0.003407
      4.24259      2.73567      0.79324         0.002968      0.000000     -0.001718
      2.02256      1.40074      1.50922         0.002468      0.002244      0.000110
      2.02256      4.07061      1.50922         0.002468     -0.002244      0.000110
     -0.59219      4.13642      7.98538        -0.002468      0.002244     -0.000110
     -0.59219      1.33493      7.98538        -0.002468     -0.002244     -0.000110
      1.57406      0.00000      8.70137        -0.002968     -0.000000      0.001718
     -0.43587      2.73567      5.53360         0.005574      0.000000     -0.005149
      1.86624      0.00000      3.96100        -0.005574     -0.000000      0.005149
 -----------------------------------------------------------------------------------
    total drift:                                0.000000      0.000000     -0.000000
```

Step 3:

```
point 1
DAV:  41    -0.770171669124E+03   -0.40346E-06   -0.51434E-06 83310   0.173E-02
   1 F= -.77017167E+03 E0= -.77017167E+03  d E =0.000000E+00  mag=     0.0066
  in kB      19.30041    -4.25651    -1.71253     0.00000     0.00000   205.78757
  largest force 368.7 meV/Å
point 2
DAV:  15    -0.770272229052E+03    0.17772E-06   -0.13620E-06 69135   0.116E-02
   1 F= -.77027223E+03 E0= -.77027223E+03  d E =0.000000E+00  mag=     0.0029
  in kB      -6.15661    -7.33466   -12.91515     0.00000     0.00000   169.98991
  largest force 155.5 meV/Å
point 3
DAV:  14    -0.770295019727E+03   -0.21380E-06   -0.18225E-06 76155   0.140E-02
   1 F= -.77029502E+03 E0= -.77029502E+03  d E =0.000000E+00  mag=     0.0013
  in kB     -10.37774   -14.34324   -15.00766     0.00000     0.00000   146.91160
  largest force 52.3 meV/Å
point 4
DAV:  13    -0.770299414730E+03   -0.38524E-06   -0.19402E-06 68100   0.155E-02
   1 F= -.77029941E+03 E0= -.77029941E+03  d E =0.000000E+00  mag=     0.0004
  in kB      -9.88325   -11.51861   -11.05429     0.00000     0.00000   135.51137
  largest force 65.0 meV/Å
point 5
DAV:  10    -0.770300629173E+03    0.60453E-06   -0.75925E-06115755   0.213E-02
   1 F= -.77030063E+03 E0= -.77030063E+03  d E =0.000000E+00  mag=     0.0001
  in kB     -11.93408   -12.05624   -10.80102     0.00000     0.00000   131.49026
  largest force 37.6 meV/Å
point 6
DAV:  10    -0.770301006380E+03    0.79490E-07   -0.11790E-06 59910   0.132E-02
   1 F= -.77030101E+03 E0= -.77030101E+03  d E =0.000000E+00  mag=     0.0000
  in kB     -11.47311   -11.30053   -11.40862     0.00000     0.00000   130.74329
  largest force 15.0 meV/Å
point 7
DAV:  11    -0.770301326523E+03   -0.37544E-08   -0.51136E-07 59040   0.658E-03
   1 F= -.77030133E+03 E0= -.77030133E+03  d E =0.000000E+00  mag=     0.0000
  in kB     -10.78128   -10.67906   -11.80434     0.00000     0.00000   126.70169
  largest force 12.9 meV/Å
point 8
DAV:   8    -0.770301487640E+03    0.41887E-06   -0.14770E-06 62235   0.168E-02
   1 F= -.77030149E+03 E0= -.77030149E+03  d E =0.000000E+00  mag=     0.0000
  in kB     -10.93065   -11.03731   -11.42059     0.00000     0.00000   125.57859
  largest force 6.1 meV/Å
point 9
DAV:  12    -0.770301645950E+03   -0.16126E-06   -0.43100E-07 53880   0.108E-02
   1 F= -.77030165E+03 E0= -.77030165E+03  d E =0.000000E+00  mag=     0.0000
  in kB     -12.04266   -12.44394   -11.63306     0.00000     0.00000   122.21286
  largest force 8.2 meV/Å
point 10
DAV:  17    -0.770191870967E+03   -0.15480E-06   -0.47864E-07 58575   0.136E-02
   1 F= -.77019187E+03 E0= -.77019187E+03  d E =0.000000E+00  mag=     0.0000
  in kB     -24.75243   -32.65160    -3.80200     0.00000     0.00000    77.14344
  largest force 515.1 meV/Å
point 11
DAV:  15    -0.770301669381E+03    0.28156E-06   -0.70742E-06 90885   0.563E-02
   1 F= -.77030167E+03 E0= -.77030167E+03  d E =0.000000E+00  mag=    -0.0000
  in kB     -11.50482   -11.77824   -10.85153     0.00000     0.00000   121.52267
  largest force 8.3 meV/Å
```

The last point's cell, positions and forces are:

```
  volume of cell :      228.63
      direct lattice vectors                 reciprocal lattice vectors
     4.428241190  0.000000000 -0.000000000     0.225823291 -0.000000000  0.027688061
     0.000000000  5.487886478  0.000000000     0.000000000  0.182219513  0.000000000
    -1.153491505 -0.000000000  9.407854451     0.000000000 -0.000000000  0.106294161

 POSITION                                       TOTAL-FORCE (eV/Angst)
 -----------------------------------------------------------------------------------
      4.17993      0.00000      0.91481         0.001056     -0.000000      0.005406
      1.30894      2.74394      8.49305        -0.001056     -0.000000     -0.005406
     -0.67660      0.00000      5.63604         0.004465     -0.000000     -0.007024
      1.53029      4.15989      6.34500        -0.000559     -0.000203      0.001300
      1.53029      1.32800      6.34500        -0.000559      0.000203      0.001300
      3.95858      1.41594      3.06285         0.000559     -0.000203     -0.001300
      3.95858      4.07194      3.06285         0.000559      0.000203     -0.001300
      1.73722      2.74394      3.77182        -0.004465     -0.000000      0.007024
      4.10749      2.74394      0.82201         0.000554     -0.000000     -0.001605
      1.88125      1.40800      1.44584         0.000101     -0.001951     -0.005896
      1.88125      4.07988      1.44584         0.000101      0.001951     -0.005896
     -0.82062      4.15194      7.96202        -0.000101     -0.001951      0.005896
     -0.82062      1.33594      7.96202        -0.000101      0.001951      0.005896
      1.38138      0.00000      8.58584        -0.000554     -0.000000      0.001605
     -0.63736      2.74394      5.52578         0.002394     -0.000000     -0.000281
      1.69799      0.00000      3.88208        -0.002394     -0.000000      0.000281
 -----------------------------------------------------------------------------------
    total drift:                                0.000000      0.000000     -0.000000
```

The table follows the longest of each kind of bond that the unstrained crystal has, which are the contacts within 1.2 times an atom's nearest distance and under 1 Å longer than the sum of the covalent radii. Together, the steps are:

| strain (%) | stress (GPa) | energy (meV/atom) | volume (Å³/atom) | space group | cell's moment (μB) | largest atom's moment (μB) | longest Au–Re (Å) | longest Co–Re (Å) | longest Re–Re (Å) |
| --- | --- | --- | --- | --- | --- | --- | --- | --- | --- |
| 0.00 | 0.000 | 0.00 | 14.186 | Pmmn | 0.00 | 0.00 | 2.828 | 2.733 | 2.960 |
| 4.00 | 7.236 | 12.88 | 14.201 | P21/m | 0.00 | 0.00 | 2.828 | 2.778 | 2.963 |
| 8.03 | 13.412 | 50.12 | 14.241 | P21/m | 0.00 | 0.00 | 2.888 | 2.907 | 2.973 |
| 12.14 | 12.152 | 102.47 | 14.289 | P21/m | 0.00 | 0.00 | 2.952 | 3.281 | 2.944 |

In the relaxed steps the other five stresses stay within 0.075 GPa of the unstrained cell's. The first step's rise in stress over its strain is 180.7 GPa, where the elastic tensor, calculated separately, gives 182.3 for a very small one. The work of a step is the mean of stress times volume at its two ends, times its logarithmic strain, summed over the components. Up to step 2 that comes to 49.6 meV per atom, against a rise in energy of 50.1.

The highest stress is 13.41 GPa, at step 2, so the peak lies at a strain between 4.0 and 12.1%. If the curve bends downwards, no step rises by more than the one before it, so the peak is at most 2 × 13.412 − 7.236 = 19.59 GPa. The strength is then 13.41 to 19.59 GPa. At step 3 the bond that has stretched most in proportion, which need not be the longest, is Co–Re, from 2.69 Å at rest to 3.28.

### All the loads

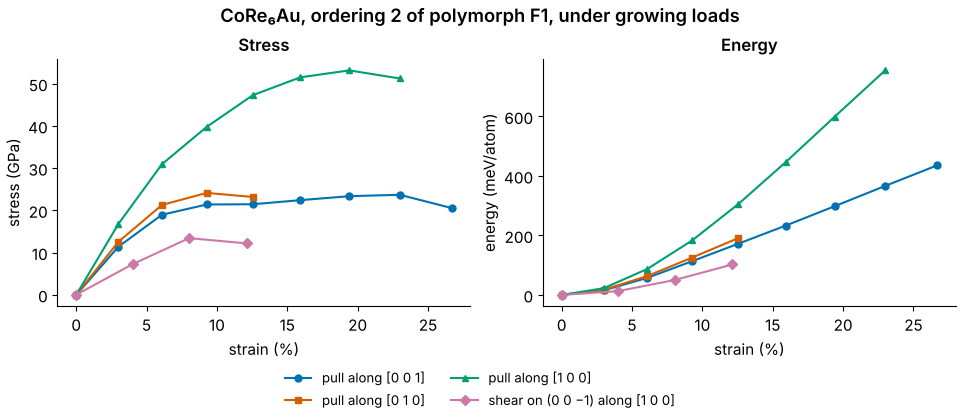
The stress (left) and the energy (right) of ordering 2 of polymorph F1 along each load, with the other strains and the atoms relaxed at every step. A curve's peak, which lies near its highest point, is its ideal strength.

The unstrained cell has no moments, but in 8 of these cells an atom has over 0.2 μB, and the most is 1.86. These strengths are for a perfect crystal at 0 K, with its symmetry kept, and along these loads alone. The weakest direction may be another, and vibrations and flaws would lower them all. Their ranges come from the steps' size alone, and leave out the k-mesh and the functional's error.
